# Phonon polaritons: KTlV6Ag2Au2O18, polymorph F1

The nominal charges in KTlV6Ag2Au2O18 are K +1, Tl +1, V +5, Ag +1, Au +1 and O -2.

## Ordering F1-3 (P1)

It stands for 68% of the polymorph at 300 K. Its modes are its own, so what follows isn't averaged with other orderings.

The modes are from r²SCAN+rVV10, and the response to a field from r²SCAN, in our DFT code.

Light and a polar vibration of the same frequency mix into a phonon polariton. Its wave vector is k = 2πν√ε(ν), where ε(ν) is ε∞ plus each mode's S/(ν₀² − ν²). The strengths S follow from the Born charges and the modes, and are printed in the log of the infrared spectrum.

With ε∞ of 5.588, 5.830 and 6.121 along x, y and z, and without damping, these give the following. A dash marks a negative permittivity, at which no wave travels. Only the diagonal is used, which is approximate in a crystal of this low symmetry.

| cm⁻¹ | ε xx | ε yy | ε zz | k/2π along x, y, z's fields (cm⁻¹) |
| --- | --- | --- | --- | --- |
| 15.4 | 13.85 | 16.80 | 21.52 | 57 63 71 |
| 30.4 | 13.21 | 13.10 | 11.76 | 111 110 104 |
| 45.4 | 8.10 | 13.45 | 20.25 | 129 167 204 |
| 60.4 | 7.81 | 10.96 | 18.86 | 169 200 262 |
| 75.4 | 8.46 | 7.88 | 12.63 | 219 212 268 |
| 90.4 | 11.64 | 27.40 | 21.64 | 308 473 421 |
| 105.4 | 11.68 | 18.50 | 19.72 | 360 453 468 |
| 120.4 | 125.76 | 16.51 | 34.27 | 1350 489 705 |
| 135.4 | 10.84 | 8.55 | 17.85 | 446 396 572 |
| 150.4 | 11.24 | 9.89 | 23.60 | 504 473 731 |
| 165.4 | 13.41 | 9.02 | 17.65 | 606 497 695 |
| 180.4 | 1.77 | 7.48 | 21.22 | 240 493 831 |
| 195.4 | 3.55 | 8.32 | 15.73 | 368 564 775 |
| 210.4 | 6.56 | 8.23 | 15.11 | 539 603 818 |
| 225.4 | -104.54 | -25.56 | 4.90 | – – 499 |
| 240.4 | 8.77 | 13.06 | 29.03 | 712 869 1295 |
| 255.4 | 7.77 | 9.98 | 27.70 | 712 807 1344 |
| 270.4 | 11.10 | 13.84 | 38.46 | 901 1006 1677 |
| 285.4 | 58.68 | 15.00 | 690.77 | 2186 1105 7501 |
| 300.4 | 19.20 | 9.01 | -37.76 | 1316 902 – |
| 315.4 | 18.93 | 52.99 | 76.82 | 1372 2296 2764 |
| 330.4 | 6.16 | 4.14 | -9.04 | 820 672 – |
| 345.4 | 8.80 | 10.49 | 5.15 | 1024 1119 784 |
| 360.4 | 9.49 | 11.28 | 10.63 | 1110 1210 1175 |
| 375.4 | 10.89 | 14.27 | 11.26 | 1239 1418 1260 |
| 390.4 | 12.13 | 16.47 | 16.13 | 1360 1585 1568 |
| 405.4 | -41.25 | -217.40 | -32.26 | – – – |
| 420.4 | -2.59 | -59.55 | 3.17 | – – 749 |
| 435.4 | 20.89 | 5.92 | 37.27 | 1990 1059 2658 |
| 450.4 | 7.13 | 27.11 | 36.17 | 1203 2345 2709 |
| 465.4 | 12.82 | 4.77 | 28.26 | 1666 1016 2474 |
| 480.4 | 4.16 | 11.41 | 83.63 | 980 1623 4393 |
| 495.4 | 12.58 | 26.11 | 59.29 | 1757 2532 3815 |
| 510.4 | 9.59 | 2.97 | 7.92 | 1580 880 1436 |
| 525.4 | -20.06 | -6.88 | -83.99 | – – – |
| 540.4 | -1.76 | 1.05 | -27.16 | – 554 – |
| 555.4 | 1.12 | 2.84 | -17.21 | 587 935 – |
| 570.4 | 2.57 | 3.93 | -11.91 | 914 1131 – |
| 585.4 | 3.52 | 4.75 | -8.50 | 1098 1275 – |
| 600.4 | 4.24 | 5.43 | -6.07 | 1236 1399 – |
| 615.4 | 4.85 | 6.06 | -4.20 | 1355 1515 – |
| 630.4 | 5.44 | 6.72 | -2.64 | 1471 1634 – |
| 645.4 | 6.14 | 7.69 | -1.04 | 1599 1790 – |
| 660.4 | 7.40 | 7.96 | 0.13 | 1797 1863 236 |
| 675.4 | 4.97 | 8.67 | 0.11 | 1506 1989 228 |
| 690.4 | 6.61 | 10.90 | 0.59 | 1775 2279 529 |
| 705.4 | 11.01 | 15.61 | 6.34 | 2340 2787 1777 |
| 720.4 | 7.24 | 15.42 | 2.67 | 1938 2829 1178 |
| 735.4 | 3.57 | -2.84 | -3.72 | 1390 – – |
| 750.4 | 6.64 | -4.33 | -0.50 | 1933 – – |
| 765.4 | 1.93 | 2.13 | -0.72 | 1063 1117 – |
| 780.4 | 11.76 | 7.40 | 0.74 | 2676 2123 672 |
| 795.4 | 590.13 | 121.46 | 9.11 | 19322 8766 2401 |
| 810.4 | 31.06 | 6.66 | 6.07 | 4517 2091 1997 |
| 825.4 | -0.18 | 9.78 | 2.37 | – 2582 1272 |
| 840.4 | 3.52 | 15.65 | 2.98 | 1576 3325 1452 |
| 855.4 | 3.70 | 28.53 | 5.48 | 1645 4569 2003 |
| 870.4 | 5.43 | 6.07 | 2.55 | 2029 2144 1391 |
| 885.4 | -0.54 | -12.43 | 0.50 | – – 625 |
| 900.4 | 6.90 | -0.40 | 2.56 | 2365 – 1442 |
| 915.4 | 3.14 | -0.31 | 2.95 | 1623 – 1572 |
| 930.4 | 6.91 | 8.36 | 4.62 | 2446 2690 1999 |
| 945.4 | 0.92 | 0.44 | 2.79 | 906 624 1578 |
| 960.4 | 3.09 | 1.80 | 2.61 | 1688 1290 1552 |
| 975.4 | 0.43 | 0.51 | 2.86 | 639 697 1648 |
| 990.4 | 2.76 | 2.22 | 3.12 | 1644 1475 1750 |
| 1005.4 | 3.19 | 2.66 | 3.30 | 1794 1640 1826 |
| 1020.4 | 3.46 | 2.97 | 3.45 | 1897 1758 1894 |
| 1035.4 | 3.65 | 3.21 | 3.57 | 1979 1855 1957 |
| 1050.4 | 3.81 | 3.41 | 3.69 | 2051 1940 2017 |
| 1065.4 | 3.94 | 3.58 | 3.79 | 2115 2015 2074 |
| 1080.4 | 4.05 | 3.72 | 3.88 | 2175 2085 2129 |
| 1095.4 | 4.15 | 3.85 | 3.97 | 2231 2149 2183 |
| 1110.4 | 4.23 | 3.96 | 4.05 | 2284 2210 2235 |
| 1125.4 | 4.31 | 4.06 | 4.13 | 2335 2269 2286 |
| 1140.4 | 4.37 | 4.15 | 4.20 | 2384 2324 2336 |
| 1155.4 | 4.43 | 4.24 | 4.26 | 2432 2378 2385 |
| 1170.4 | 4.49 | 4.31 | 4.32 | 2479 2430 2434 |
| 1185.4 | 4.54 | 4.38 | 4.38 | 2524 2480 2482 |
| 1200.4 | 4.58 | 4.44 | 4.44 | 2569 2530 2529 |
| 1215.4 | 4.62 | 4.50 | 4.49 | 2613 2578 2576 |

Where some of the whole tensor's principal values are negative and others positive the crystal is hyperbolic, and guides light on cones. These are the ranges over which the number of negative values stays the same, leaving out those narrower than 3 cm⁻¹:

| From (cm⁻¹) | To (cm⁻¹) | Signs |
| --- | --- | --- |
| 40 | 44 | one principal value negative |
| 95 | 99 | one principal value negative |
| 296 | 301 | one principal value negative |
| 305 | 308 | one principal value negative |
| 317 | 322 | one principal value negative |
| 326 | 344 | one principal value negative |
| 405 | 409 | one principal value negative |
| 412 | 417 | one principal value negative |
| 424 | 428 | one principal value negative |
| 429 | 433 | one principal value negative |
| 440 | 443 | one principal value negative |
| 453 | 459 | one principal value negative |
| 485 | 490 | one principal value negative |
| 494 | 499 | one principal value negative |
| 499 | 503 | two negative |
| 503 | 510 | one principal value negative |
| 513 | 520 | one principal value negative |
| 524 | 540 | two negative |
| 540 | 651 | one principal value negative |
| 652 | 665 | one principal value negative |
| 666 | 671 | one principal value negative |
| 673 | 702 | one principal value negative |
| 703 | 709 | one principal value negative |
| 712 | 726 | one principal value negative |
| 726 | 731 | one principal value negative |
| 731 | 735 | two negative |
| 735 | 746 | one principal value negative |
| 746 | 749 | two negative |
| 752 | 761 | one principal value negative |
| 761 | 771 | one principal value negative |
| 784 | 787 | one principal value negative |
| 796 | 801 | one principal value negative |
| 812 | 827 | one principal value negative |
| 847 | 850 | one principal value negative |
| 862 | 870 | one principal value negative |
| 876 | 882 | one principal value negative |
| 886 | 894 | one principal value negative |
| 895 | 901 | one principal value negative |
| 904 | 909 | one principal value negative |
| 909 | 913 | two negative |
| 913 | 916 | one principal value negative |
| 922 | 931 | one principal value negative |
| 937 | 947 | one principal value negative |
| 950 | 954 | one principal value negative |
| 973 | 977 | one principal value negative |

A flat face binds a surface polariton near where ε rises through −1, and a small sphere resonates where it rises through −2. Taking each axis as if it were isotropic, and leaving out crossings that lie within 1 cm⁻¹ of a mode with strength along that axis:

| Axis | ε = −1 (cm⁻¹) | ε = −2 (cm⁻¹) |
| --- | --- | --- |
| x | 122, 171, 175, 318, 406, 441, 449, 489, 507, 515, 543, 672, 711, 727, 733, 764, 785, 800, 824, 848, 885, 913, 926, 940, 975 | 122, 175, 318, 406, 441, 449, 489, 506, 515, 540, 672, 711, 732, 764, 785, 799, 822, 848, 885, 912, 925, 938, 974 |
| y | 98, 115, 131, 159, 298, 321, 324, 326, 409, 416, 422, 426, 458, 509, 522, 532, 711, 728, 736, 751, 757, 797, 848, 868, 900, 907, 914, 940, 974 | 98, 115, 130, 158, 298, 321, 326, 409, 416, 422, 425, 457, 509, 529, 710, 728, 736, 751, 756, 797, 848, 868, 893, 898, 907, 912, 938 |
| z | 304, 311, 338, 495, 510, 646, 656, 668, 673, 688, 711, 716, 729, 740, 749, 765, 815, 861, 865, 879 | 304, 311, 337, 495, 510, 523, 637, 654, 668, 687, 711, 716, 729, 738, 748, 763, 814, 861, 864, 878 |

With a break of under 0.5 cm⁻¹ taken as none, the widest band in which ε is under −1 is 524.1–543.2 cm⁻¹ along x, 882.3–893.7 cm⁻¹ along y and 524.1–645.7 cm⁻¹ along z. Such a band can end within 1 cm⁻¹ of a mode, and so at a crossing that the table leaves out.

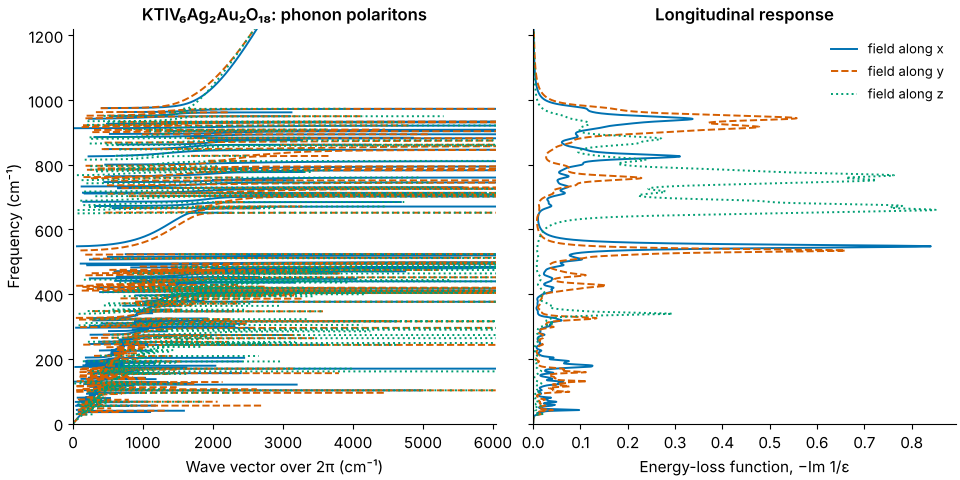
Left: the dispersion of light in ordering F1-3 (P1), without damping, for a field along each Cartesian axis. No wave travels where a curve is missing. Right: the energy-loss function with the assumed widths, which peaks at the longitudinal frequencies.

The widest ranges over which it is hyperbolic without a break, on a grid with steps of 0.20 cm⁻¹, are 513–651, 666–726 and 726–752 cm⁻¹.

## Ordering F1-2 (P1)

It stands for 32% of the polymorph at 300 K. Its modes are its own, so what follows isn't averaged with other orderings.

The modes are from r²SCAN+rVV10, and the response to a field from r²SCAN, in our DFT code.

Light and a polar vibration of the same frequency mix into a phonon polariton. Its wave vector is k = 2πν√ε(ν), where ε(ν) is ε∞ plus each mode's S/(ν₀² − ν²). The strengths S follow from the Born charges and the modes, and are printed in the log of the infrared spectrum.

With ε∞ of 5.519, 5.834 and 6.117 along x, y and z, and without damping, these give the following. A dash marks a negative permittivity, at which no wave travels. Only the diagonal is used, which is approximate in a crystal of this low symmetry.

| cm⁻¹ | ε xx | ε yy | ε zz | k/2π along x, y, z's fields (cm⁻¹) |
| --- | --- | --- | --- | --- |
| 15.4 | 13.67 | 16.24 | 21.67 | 57 62 72 |
| 30.4 | -1.63 | 1.89 | -39.36 | – 42 – |
| 45.4 | 7.00 | 9.80 | 19.86 | 120 142 202 |
| 60.4 | 8.67 | 4.67 | 10.93 | 178 131 200 |
| 75.4 | 10.86 | 5.73 | 17.50 | 248 181 315 |
| 90.4 | 8.05 | 10.03 | 18.60 | 257 286 390 |
| 105.4 | 10.45 | 8.70 | 19.81 | 341 311 469 |
| 120.4 | -1.05 | 9.36 | 15.84 | – 368 479 |
| 135.4 | 6.01 | 3.50 | 13.73 | 332 253 502 |
| 150.4 | 12.30 | 9.56 | 24.41 | 527 465 743 |
| 165.4 | 13.45 | 4.62 | 14.57 | 607 355 631 |
| 180.4 | 3.22 | 7.28 | 21.23 | 324 487 831 |
| 195.4 | 6.73 | 8.98 | 20.44 | 507 586 883 |
| 210.4 | 7.24 | 9.91 | 25.63 | 566 662 1065 |
| 225.4 | 7.03 | 8.11 | 20.80 | 598 642 1028 |
| 240.4 | 8.68 | 10.13 | 36.88 | 708 765 1460 |
| 255.4 | 12.86 | 36.72 | 64.94 | 916 1548 2058 |
| 270.4 | 84.07 | 109.95 | 781.16 | 2479 2835 7557 |
| 285.4 | -7.37 | 4.04 | -802.64 | – 574 – |
| 300.4 | 11.30 | 1.36 | -106.53 | 1010 350 – |
| 315.4 | 10.86 | 15.77 | 0.37 | 1040 1252 192 |
| 330.4 | 11.64 | 12.75 | -4.59 | 1127 1180 – |
| 345.4 | 8.48 | 10.29 | 4.19 | 1006 1108 707 |
| 360.4 | 7.10 | 11.50 | 6.38 | 960 1222 910 |
| 375.4 | 10.59 | 14.18 | 10.56 | 1221 1413 1220 |
| 390.4 | 11.80 | 26.75 | 17.77 | 1341 2019 1646 |
| 405.4 | -1.79 | -32.90 | 3.72 | – – 782 |
| 420.4 | 6.28 | -2.06 | 14.34 | 1054 – 1592 |
| 435.4 | 11.76 | 39.03 | 53.95 | 1493 2720 3198 |
| 450.4 | 12.66 | 4.41 | 22.96 | 1602 946 2158 |
| 465.4 | 17.23 | 10.32 | 40.71 | 1932 1495 2969 |
| 480.4 | 29.64 | 18.83 | 71.51 | 2615 2085 4062 |
| 495.4 | 16.58 | -343.46 | -2135.28 | 2017 – – |
| 510.4 | 15.20 | 1735.08 | 6090.62 | 1990 21260 39833 |
| 525.4 | 11.68 | 3.07 | -2.80 | 1795 920 – |
| 540.4 | -7.17 | -0.07 | -34.46 | – – – |
| 555.4 | 0.09 | 2.59 | -18.67 | 170 893 – |
| 570.4 | 2.18 | 3.80 | -12.43 | 841 1111 – |
| 585.4 | 3.35 | 4.62 | -8.68 | 1072 1259 – |
| 600.4 | 4.24 | 5.29 | -6.05 | 1236 1380 – |
| 615.4 | 5.14 | 5.87 | -3.92 | 1395 1491 – |
| 630.4 | 7.14 | 6.47 | -1.28 | 1684 1604 – |
| 645.4 | 2.22 | 6.94 | -3.98 | 962 1700 – |
| 660.4 | 4.87 | 7.82 | -1.12 | 1458 1847 – |
| 675.4 | 5.63 | 8.64 | 0.48 | 1602 1985 467 |
| 690.4 | 6.37 | 8.79 | -0.93 | 1743 2047 – |
| 705.4 | 7.64 | 12.82 | 3.20 | 1950 2526 1261 |
| 720.4 | 2.84 | 3.73 | -2.38 | 1215 1392 – |
| 735.4 | 6.69 | 16.31 | 1.21 | 1902 2970 809 |
| 750.4 | 5.31 | -6.12 | -1.32 | 1729 – – |
| 765.4 | 8.89 | 2.24 | 1.05 | 2282 1147 785 |
| 780.4 | 10.15 | 6.33 | 4.66 | 2486 1964 1685 |
| 795.4 | 10.48 | 8.52 | 2.98 | 2575 2322 1374 |
| 810.4 | 3.50 | -6.38 | -6.01 | 1515 – – |
| 825.4 | 35.60 | 8.87 | 6.15 | 4925 2458 2047 |
| 840.4 | 2.92 | 16.08 | 2.75 | 1436 3369 1395 |
| 855.4 | 2.45 | 2.40 | 2.18 | 1339 1326 1262 |
| 870.4 | 0.46 | -60.09 | -13.67 | 588 – – |
| 885.4 | 9.60 | -22.12 | -2.21 | 2743 – – |
| 900.4 | 4.14 | -0.54 | 2.32 | 1832 – 1370 |
| 915.4 | -2.00 | 5.92 | 8.90 | – 2227 2730 |
| 930.4 | 549.18 | 2.50 | 146.36 | 21804 1472 11256 |
| 945.4 | 0.76 | 0.39 | 1.83 | 826 593 1278 |
| 960.4 | 3.06 | 2.36 | 2.68 | 1679 1474 1571 |
| 975.4 | 2.14 | 1.61 | 2.95 | 1427 1239 1674 |
| 990.4 | 2.85 | 2.34 | 3.14 | 1672 1516 1755 |
| 1005.4 | 3.20 | 2.74 | 3.30 | 1797 1663 1827 |
| 1020.4 | 3.44 | 3.03 | 3.44 | 1892 1776 1893 |
| 1035.4 | 3.62 | 3.26 | 3.56 | 1971 1870 1955 |
| 1050.4 | 3.77 | 3.45 | 3.68 | 2041 1952 2014 |
| 1065.4 | 3.90 | 3.62 | 3.78 | 2104 2027 2071 |
| 1080.4 | 4.01 | 3.76 | 3.87 | 2163 2095 2126 |
| 1095.4 | 4.10 | 3.89 | 3.96 | 2219 2159 2179 |
| 1110.4 | 4.18 | 4.00 | 4.04 | 2271 2220 2231 |
| 1125.4 | 4.26 | 4.09 | 4.11 | 2322 2277 2282 |
| 1140.4 | 4.32 | 4.18 | 4.18 | 2371 2333 2332 |
| 1155.4 | 4.38 | 4.26 | 4.25 | 2418 2386 2382 |
| 1170.4 | 4.44 | 4.34 | 4.31 | 2465 2438 2430 |
| 1185.4 | 4.48 | 4.40 | 4.37 | 2510 2488 2478 |
| 1200.4 | 4.53 | 4.47 | 4.42 | 2555 2537 2525 |

Where some of the whole tensor's principal values are negative and others positive the crystal is hyperbolic, and guides light on cones. These are the ranges over which the number of negative values stays the same, leaving out those narrower than 3 cm⁻¹:

| From (cm⁻¹) | To (cm⁻¹) | Signs |
| --- | --- | --- |
| 40 | 44 | one principal value negative |
| 130 | 133 | one principal value negative |
| 161 | 164 | one principal value negative |
| 299 | 303 | one principal value negative |
| 308 | 316 | one principal value negative |
| 324 | 330 | one principal value negative |
| 332 | 337 | one principal value negative |
| 338 | 344 | one principal value negative |
| 352 | 356 | one principal value negative |
| 404 | 410 | one principal value negative |
| 413 | 426 | one principal value negative |
| 428 | 431 | one principal value negative |
| 441 | 444 | one principal value negative |
| 481 | 486 | one principal value negative |
| 495 | 500 | one principal value negative |
| 500 | 504 | two negative |
| 513 | 526 | one principal value negative |
| 532 | 545 | two negative |
| 546 | 639 | one principal value negative |
| 639 | 642 | two negative |
| 642 | 666 | one principal value negative |
| 667 | 685 | one principal value negative |
| 686 | 701 | one principal value negative |
| 701 | 707 | one principal value negative |
| 708 | 713 | one principal value negative |
| 717 | 720 | two negative |
| 721 | 732 | one principal value negative |
| 733 | 743 | one principal value negative |
| 743 | 747 | two negative |
| 747 | 755 | one principal value negative |
| 756 | 763 | one principal value negative |
| 772 | 776 | one principal value negative |
| 803 | 808 | one principal value negative |
| 809 | 812 | one principal value negative |
| 815 | 819 | one principal value negative |
| 827 | 837 | one principal value negative |
| 849 | 856 | one principal value negative |
| 862 | 870 | one principal value negative |
| 870 | 876 | one principal value negative |
| 877 | 884 | one principal value negative |
| 885 | 889 | one principal value negative |
| 889 | 892 | two negative |
| 895 | 901 | one principal value negative |
| 902 | 910 | one principal value negative |
| 911 | 916 | one principal value negative |
| 917 | 925 | one principal value negative |
| 930 | 935 | two negative |
| 944 | 947 | one principal value negative |
| 966 | 970 | one principal value negative |

A flat face binds a surface polariton near where ε rises through −1, and a small sphere resonates where it rises through −2. Taking each axis as if it were isotropic, and leaving out crossings that lie within 1 cm⁻¹ of a mode with strength along that axis:

| Axis | ε = −1 (cm⁻¹) | ε = −2 (cm⁻¹) |
| --- | --- | --- |
| x | 120, 178, 309, 406, 472, 485, 503, 514, 551, 642, 718, 745, 774, 807, 835, 852, 863, 878, 895, 924, 927, 933, 968 | 42, 120, 178, 309, 405, 472, 484, 503, 513, 548, 642, 718, 745, 774, 807, 834, 852, 878, 892, 895, 923, 926, 932, 967 |
| y | 98, 132, 300, 309, 333, 409, 412, 418, 421, 438, 499, 507, 520, 531, 538, 719, 753, 759, 811, 817, 855, 868, 883, 887, 900, 907, 918, 922, 968 | 97, 128, 132, 300, 309, 333, 408, 412, 417, 499, 507, 518, 531, 537, 719, 752, 758, 811, 817, 854, 867, 883, 887, 900, 905, 918, 922, 928, 967 |
| z | 278, 287, 315, 319, 336, 342, 354, 405, 504, 526, 631, 661, 668, 690, 702, 711, 723, 751, 812, 817, 830, 852, 866, 879, 918 | 278, 287, 315, 319, 336, 342, 354, 405, 504, 525, 628, 654, 689, 702, 711, 721, 749, 811, 816, 829, 851, 865, 878, 917 |

With a break of under 0.5 cm⁻¹ taken as none, the widest band in which ε is under −1 is 532.2–550.9 cm⁻¹ along x, 888.6–900.2 cm⁻¹ along y and 532.2–631.3 cm⁻¹ along z. Such a band can end within 1 cm⁻¹ of a mode, and so at a crossing that the table leaves out.

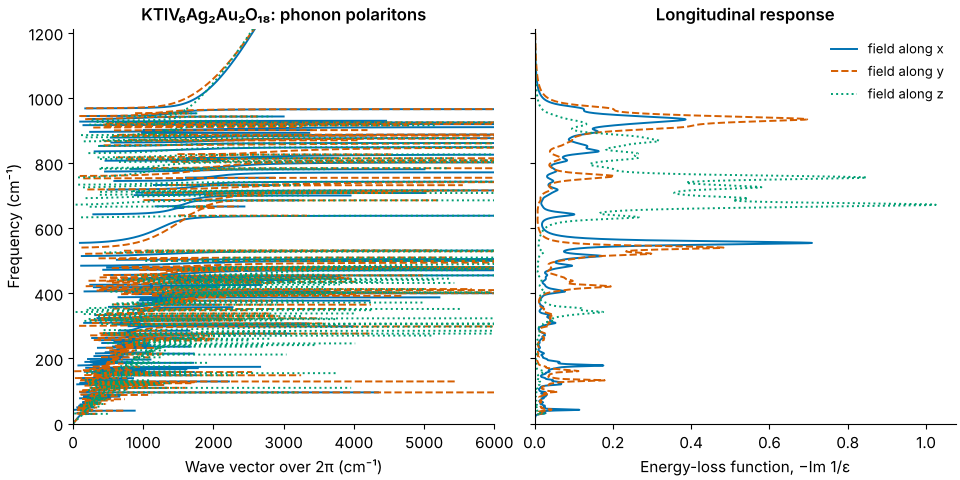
Left: the dispersion of light in ordering F1-2 (P1), without damping, for a field along each Cartesian axis. No wave travels where a curve is missing. Right: the energy-loss function with the assumed widths, which peaks at the longitudinal frequencies.

The widest ranges over which it is hyperbolic without a break, on a grid with steps of 0.20 cm⁻¹, are 530–666, 714–763 and 495–526 cm⁻¹.
